# The electronic properties of each polymorph of BaTi4Ge8

BaTi4Ge8 is treated as an alloy, with no charges. A search with a learned interatomic potential found its low states, of which a few were chosen to stand for the rest. The states were relaxed in DFT (VASP 6.6.1, r²SCAN+rVV10, PAW, a cutoff of 600 eV, no spin-orbit coupling and no U), keeping their symmetry. They were picked by the potential's energies, as the lowest states of the close polymorphs and of some unlike ones, so some low states are left out. The relaxations used a coarser k-mesh than the final energies and bands. A structure is given by its space group, its conventional cell in Å and degrees, and one atom of each site, with its Wyckoff position and fractional coordinates. Wave vectors and meshes refer to the primitive cell that was calculated, which isn't always the one printed. An atom's neighbours are those within 1.2 times the distance of its nearest, with each distance scaled by the two atoms' covalent radii, and any within the sum of those radii.

The states, with their space group (at a looser tolerance than in the listed structures), their energy in meV per atom above the lowest in DFT and in the learned potential, their volume in Å³/atom, and their r²SCAN+rVV10 gap in eV:
S1 (an ordered state), Amm2: 0.0, 0.0, 18.46, metal
S2 (an ordered state), Cm: +6.6, +6.1, 18.48, metal, not fully relaxed
S3 (an ordered state), Imm2: +8.4, +7.8, 18.49, metal
S4 (an ordered state), Amm2: +10.1, +11.0, 18.47, metal
S8 (an ordered state), Cm: +16.3, +14.5, 18.51, metal, not fully relaxed

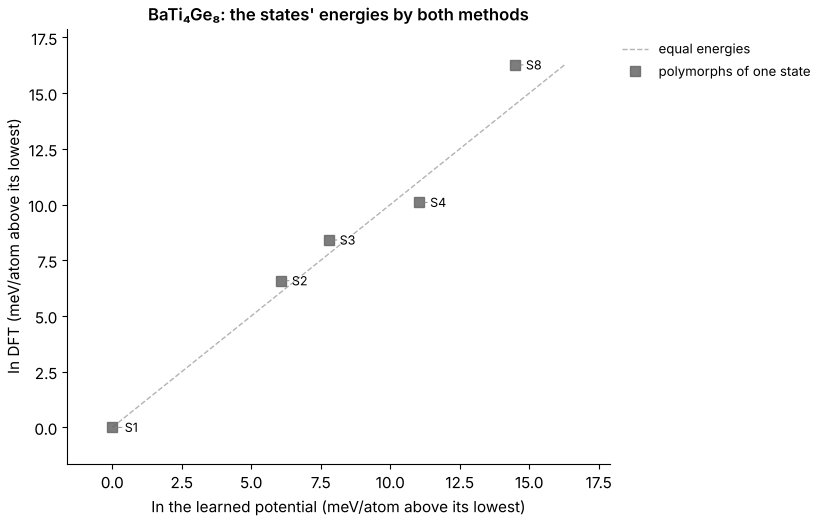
The static energies of the 5 states calculated in r²SCAN+rVV10 against the learned potential's, by polymorph. Both put S1 lowest. After a common shift the two differ by 0.9 meV/atom, as a root mean square.

## Each polymorph's properties

The polymorphs' properties are for static structures, with no thermal expansion and no shift of the gap by vibrations.

Polymorph S1, which is taken as one ordered structure:
volume: 18.46 Å³/atom
share that is metallic: 1.00
r²SCAN+rVV10 gap: 0.000 eV
density of states at the Fermi level: 0.373 per eV and atom

Polymorph S2, which is taken as one ordered structure:
volume: 18.48 Å³/atom
share that is metallic: 1.00
r²SCAN+rVV10 gap: 0.000 eV
density of states at the Fermi level: 0.386 per eV and atom

Polymorph S3, which is taken as one ordered structure:
volume: 18.49 Å³/atom
share that is metallic: 1.00
r²SCAN+rVV10 gap: 0.000 eV
density of states at the Fermi level: 0.386 per eV and atom

Polymorph S4, which is taken as one ordered structure:
volume: 18.47 Å³/atom
share that is metallic: 1.00
r²SCAN+rVV10 gap: 0.000 eV
density of states at the Fermi level: 0.376 per eV and atom

Polymorph S8, which is taken as one ordered structure:
volume: 18.51 Å³/atom
share that is metallic: 1.00
r²SCAN+rVV10 gap: 0.000 eV
density of states at the Fermi level: 0.379 per eV and atom

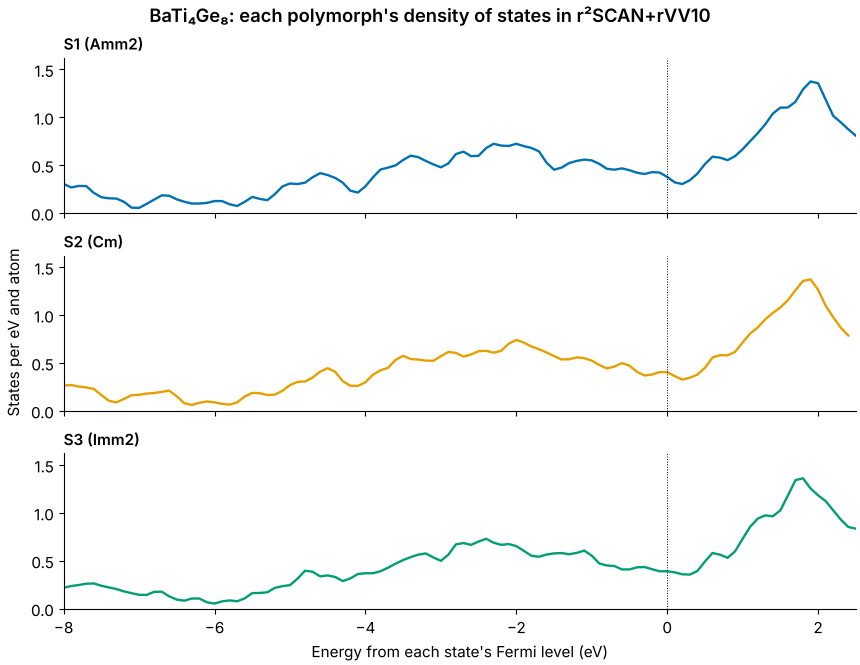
The density of states of S1, S2 and S3, the lowest 3 polymorphs in the potential at 300 K that have DFT. Each state's Fermi level is put at 0, and each is smeared by 0.1 eV.
